# The electronic properties of each polymorph of Na4SrTe2F2

The nominal charges in Na4SrTe2F2 are Na +1, Sr +2, Te -2 and F -1. A search with a learned interatomic potential found its low states, of which a few were chosen to stand for the rest. The states were relaxed in DFT (VASP 6.6.1, r²SCAN+rVV10, PAW, a cutoff of 600 eV, no spin-orbit coupling and no U), keeping their symmetry. They were picked by the potential's energies, as the lowest states of the close polymorphs and of some unlike ones, with samples of the orderings, so some low states are left out. The relaxations used a coarser k-mesh than the final energies and bands. A structure is given by its space group, its conventional cell in Å and degrees, and one atom of each site, with its Wyckoff position and fractional coordinates. Wave vectors and meshes refer to the primitive cell that was calculated, which isn't always the one printed. An atom's neighbours are those within 1.2 times the distance of its nearest, with each distance scaled by the two atoms' covalent radii, and any within the sum of those radii.

The states, with their space group (at a looser tolerance than in the listed structures), their energy in meV per atom above the lowest in DFT and in the learned potential, their volume in Å³/atom, and their r²SCAN+rVV10 gap in eV:
F1-1 (one ordering of polymorph F1), Cmcm: 0.0, 0.0, 21.99, 3.07 (4.37 in the hybrid)
F2-1 (one ordering of polymorph F2), Pm: +8.9, +5.8, 22.23, 2.25 (3.56 in the hybrid)
F2-82 (an ordering of polymorph F2), Pm: +12.9, +10.4, 22.37, 2.59 (3.93 in the hybrid)
F2-37 (an ordering of polymorph F2), Pm: +13.3, +8.6, 22.25, 2.32 (3.65 in the hybrid)
F2-244 (an ordering of polymorph F2), Pm: +16.6, +13.9, 22.41, 2.43 (3.76 in the hybrid)
S40 (an ordered state), P1: +24.0, +20.1, 22.28, 2.74 (4.11 in the hybrid)
S202 (an ordered state), P1: +38.7, +31.2, 23.29, 3.16 (4.46 in the hybrid)
S134 (an ordered state), C2/m: +40.6, +29.0, 24.42, 2.47 (3.75 in the hybrid)
S164 (an ordered state), C2/m: +45.9, +30.2, 24.77, 2.78 (4.07 in the hybrid)
F1-SQS (a special quasirandom structure of polymorph F1), P1: +70.2, +61.2, 23.93, 2.74 (4.03 in the hybrid)
The hybrid's share of exact exchange is 1/ε∞. For S40, S134, S164, S202, F2-1, F2-82, F2-244 and F2-37 it was taken from another low structure's ε∞. Any other ordering takes its framework's.

The polymorphs in DFT, with the static energy of the lowest state calculated for each, in meV per atom above the lowest of all and then against the competing mixture:
F1: 0.0, +19.1
F2: +8.9, +28.0
S40: +24.0, +43.1
S202: +38.7, +57.8
S134: +40.6, +59.7
S164: +45.9, +65.0
Of the potential's leading polymorphs, F3, S60 and S75 have no DFT result.
In static DFT Na4SrTe2F2 lies 19.1 meV/atom above SrF2 and Na2Te, which are DFT's lowest mixture of the solids that the potential put in a mixture at any temperature. With the potential's free energies shifted by DFT, the lowest polymorph with DFT and its free energy above the products in meV per atom are F1 at +19.5 at 100 K, F1 at +19.7 at 300 K, F1 at +20.0 at 450 K, F1 at +20.2 at 600 K and F2 at +16.3 at 900 K. On that basis, at 100, 300, 450, 600 and 900 K Na4SrTe2F2 is unstable, and would split into Na2Te and SrF2.

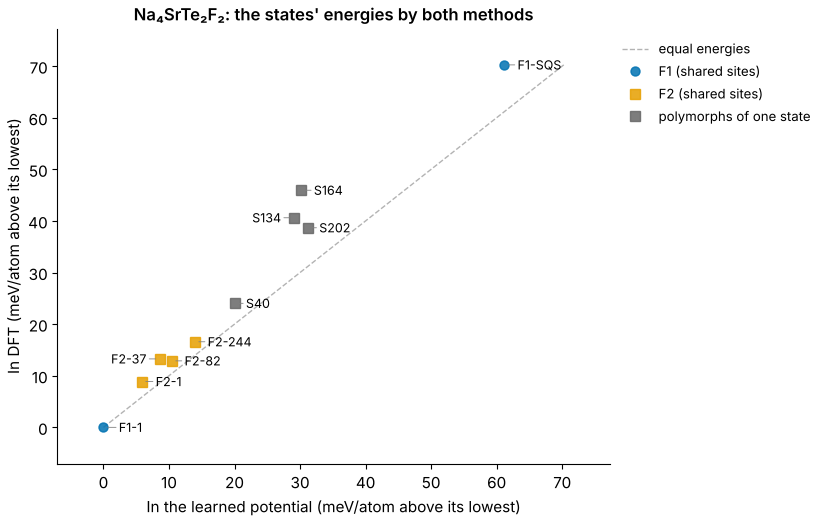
The static energies of the 10 states relaxed in r²SCAN+rVV10 against the learned potential's, by polymorph. Both put F1-1 lowest. After a common shift the two differ by 4.6 meV/atom, as a root mean square.

## Each polymorph's properties

Each polymorph has its own properties, averaged over its own orderings and no others. An ordering's share is the potential's, for all the orderings that it stands for, times the Boltzmann factor of what DFT changes in the energy of its cell. Where one ordering's DFT energy is rough, its polymorph keeps the potential's shares, and DFT moves no weight. An error of 1 meV per atom in a large cell is several kT, so DFT's shares can fall on one ordering by chance, and the average under the potential's own shares follows in brackets. The spread is that over the orderings. The polymorphs' properties are for static structures, with no thermal expansion and no shift of the gap by vibrations.

Polymorph F1, from its one ordering with a weight in DFT, F1-1:
volume: 21.99 Å³/atom
r²SCAN+rVV10 gap: 3.075 eV
r²SCAN+rVV10 direct gap: 3.085 eV
gap in the hybrid: 4.367 eV
mean inverse hole mass: 1.21 per electron mass
mean inverse electron mass: 3.79 per electron mass
framework's ε∞: 3.92

Polymorph F2 at 100 K: F2-1 100%. That is 1.0 effective orderings, and the weights are the potential's.
volume: 22.23 Å³/atom
r²SCAN+rVV10 gap: 2.247 eV
r²SCAN+rVV10 direct gap: 2.249 eV
gap in the hybrid: 3.563 eV
mean inverse hole mass: 1.03 per electron mass
mean inverse electron mass: 2.37 per electron mass

Polymorph F2 at 200 K: F2-1 100%. That is 1.0 effective orderings, and DFT moved 0.4% of the weight.
volume: 22.23 Å³/atom, spread 0.00 (22.23)
r²SCAN+rVV10 gap: 2.247 eV, spread 0.003 (2.248)
r²SCAN+rVV10 direct gap: 2.249 eV, spread 0.003 (2.249)
gap in the hybrid: 3.563 eV, spread 0.003 (3.564)
mean inverse hole mass: 1.03 per electron mass, spread 0.00 (1.03)
mean inverse electron mass: 2.37 per electron mass, spread 0.00 (2.37)

Polymorph F2 at 300 K: F2-1 100%. That is 1.0 effective orderings, and DFT moved 2.3% of the weight.
volume: 22.23 Å³/atom, spread 0.01 (22.23)
r²SCAN+rVV10 gap: 2.248 eV, spread 0.018 (2.249)
r²SCAN+rVV10 direct gap: 2.250 eV, spread 0.018 (2.251)
gap in the hybrid: 3.564 eV, spread 0.019 (3.566)
mean inverse hole mass: 1.03 per electron mass, spread 0.00 (1.03)
mean inverse electron mass: 2.37 per electron mass, spread 0.03 (2.37)

Polymorph F2 at 450 K: F2-1 96%, F2-82 3.1%, F2-37 1.0%. That is 1.1 effective orderings, and DFT moved 8.1% of the weight.
volume: 22.24 Å³/atom, spread 0.02 (22.24)
r²SCAN+rVV10 gap: 2.259 eV, spread 0.061 (2.259)
r²SCAN+rVV10 direct gap: 2.261 eV, spread 0.061 (2.260)
gap in the hybrid: 3.576 eV, spread 0.065 (3.576)
mean inverse hole mass: 1.03 per electron mass, spread 0.00 (1.03)
mean inverse electron mass: 2.35 per electron mass, spread 0.09 (2.37)

Polymorph F2 at 600 K: F2-1 85%, F2-82 10%, F2-37 3.4%, F2-244 1.7%. That is 1.4 effective orderings, and DFT moved 13% of the weight.
volume: 22.25 Å³/atom, spread 0.05 (22.25)
r²SCAN+rVV10 gap: 2.288 eV, spread 0.105 (2.279)
r²SCAN+rVV10 direct gap: 2.289 eV, spread 0.105 (2.280)
gap in the hybrid: 3.606 eV, spread 0.112 (3.598)
mean inverse hole mass: 1.03 per electron mass, spread 0.01 (1.03)
mean inverse electron mass: 2.31 per electron mass, spread 0.17 (2.35)

Polymorph F2 at 750 K: F2-1 70%, F2-82 18%, F2-37 6.3%, F2-244 5.8%. That is 1.9 effective orderings, and DFT moved 16% of the weight.
volume: 22.27 Å³/atom, spread 0.06 (22.26)
r²SCAN+rVV10 gap: 2.325 eV, spread 0.133 (2.306)
r²SCAN+rVV10 direct gap: 2.326 eV, spread 0.133 (2.307)
gap in the hybrid: 3.646 eV, spread 0.142 (3.627)
mean inverse hole mass: 1.02 per electron mass, spread 0.02 (1.03)
mean inverse electron mass: 2.25 per electron mass, spread 0.22 (2.31)

Polymorph F2 at 900 K: F2-1 55%, F2-82 24%, F2-244 12%, F2-37 8.6%. That is 2.6 effective orderings, and DFT moved 16% of the weight.
volume: 22.29 Å³/atom, spread 0.07 (22.27)
r²SCAN+rVV10 gap: 2.359 eV, spread 0.144 (2.333)
r²SCAN+rVV10 direct gap: 2.360 eV, spread 0.143 (2.334)
gap in the hybrid: 3.683 eV, spread 0.153 (3.657)
mean inverse hole mass: 1.02 per electron mass, spread 0.03 (1.03)
mean inverse electron mass: 2.19 per electron mass, spread 0.25 (2.26)

Polymorph F2 at 1050 K: F2-1 43%, F2-82 27%, F2-244 20%, F2-37 10%. That is 3.2 effective orderings, and DFT moved 15% of the weight.
volume: 22.31 Å³/atom, spread 0.08 (22.29)
r²SCAN+rVV10 gap: 2.385 eV, spread 0.144 (2.358)
r²SCAN+rVV10 direct gap: 2.386 eV, spread 0.143 (2.359)
gap in the hybrid: 3.711 eV, spread 0.153 (3.683)
mean inverse hole mass: 1.01 per electron mass, spread 0.04 (1.02)
mean inverse electron mass: 2.14 per electron mass, spread 0.26 (2.21)

Polymorph F2 at 1200 K: F2-1 33%, F2-244 28%, F2-82 28%, F2-37 10%. That is 3.6 effective orderings, and DFT moved 13% of the weight.
volume: 22.32 Å³/atom, spread 0.08 (22.31)
r²SCAN+rVV10 gap: 2.404 eV, spread 0.138 (2.378)
r²SCAN+rVV10 direct gap: 2.405 eV, spread 0.138 (2.378)
gap in the hybrid: 3.731 eV, spread 0.147 (3.704)
mean inverse hole mass: 1.00 per electron mass, spread 0.04 (1.01)
mean inverse electron mass: 2.09 per electron mass, spread 0.25 (2.17)

Polymorph F2 at 1500 K: F2-244 44%, F2-82 26%, F2-1 21%, F2-37 10%. That is 3.2 effective orderings, and DFT moved 10% of the weight.
volume: 22.35 Å³/atom, spread 0.07 (22.33)
r²SCAN+rVV10 gap: 2.425 eV, spread 0.122 (2.405)
r²SCAN+rVV10 direct gap: 2.425 eV, spread 0.122 (2.405)
gap in the hybrid: 3.753 eV, spread 0.130 (3.732)
mean inverse hole mass: 0.99 per electron mass, spread 0.05 (1.00)
mean inverse electron mass: 2.03 per electron mass, spread 0.23 (2.09)

Polymorph F2 at 1800 K: F2-244 56%, F2-82 22%, F2-1 13%, F2-37 8.4%. That is 2.6 effective orderings, and DFT moved 7.7% of the weight.
volume: 22.36 Å³/atom, spread 0.07 (22.35)
r²SCAN+rVV10 gap: 2.434 eV, spread 0.107 (2.420)
r²SCAN+rVV10 direct gap: 2.434 eV, spread 0.106 (2.420)
gap in the hybrid: 3.763 eV, spread 0.113 (3.748)
mean inverse hole mass: 0.98 per electron mass, spread 0.05 (0.98)
mean inverse electron mass: 1.99 per electron mass, spread 0.21 (2.03)

Polymorph S40, which is taken as one ordered structure:
volume: 22.28 Å³/atom
r²SCAN+rVV10 gap: 2.743 eV
r²SCAN+rVV10 direct gap: 2.745 eV
gap in the hybrid: 4.106 eV
mean inverse hole mass: 1.05 per electron mass
mean inverse electron mass: 1.54 per electron mass

Polymorph S202, which is taken as one ordered structure:
volume: 23.29 Å³/atom
r²SCAN+rVV10 gap: 3.155 eV
r²SCAN+rVV10 direct gap: 3.190 eV
gap in the hybrid: 4.463 eV
mean inverse hole mass: 0.77 per electron mass
mean inverse electron mass: 3.52 per electron mass

Polymorph S134, which is taken as one ordered structure:
volume: 24.42 Å³/atom
r²SCAN+rVV10 gap: 2.471 eV
r²SCAN+rVV10 direct gap: 2.650 eV
gap in the hybrid: 3.750 eV
mean inverse hole mass: 1.18 per electron mass
mean inverse electron mass: 2.90 per electron mass

Polymorph S164, which is taken as one ordered structure:
volume: 24.77 Å³/atom
r²SCAN+rVV10 gap: 2.783 eV
r²SCAN+rVV10 direct gap: 2.783 eV
gap in the hybrid: 4.073 eV
mean inverse hole mass: 1.19 per electron mass
mean inverse electron mass: 3.39 per electron mass

The average r²SCAN+rVV10 gap of polymorph F2 at 300 K, as each ordering's share times its value:
F2-1: 0.9964 × 2.247 = 2.2393
F2-82: 0.0027 × 2.593 = 0.0071
F2-37: 0.0008 × 2.321 = 0.0019
The sum is 2.2484 over shares of 1.0000, which gives 2.248 eV.

The average r²SCAN+rVV10 gap of polymorph F2 at 900 K, as each ordering's share times its value:
F2-1: 0.5519 × 2.247 = 1.2403
F2-82: 0.2381 × 2.593 = 0.6175
F2-244: 0.1237 × 2.433 = 0.3009
F2-37: 0.0863 × 2.321 = 0.2003
The sum is 2.3591 over shares of 1.0000, which gives 2.359 eV.

The mean density of states of polymorph F1 at 300 K, per eV and atom, every 0.2 eV from -8 eV, with each ordering's valence top or Fermi level at 0:
0.00 0.00 0.00 0.00 0.00 0.00 0.00 0.00 0.00 0.00 0.00 0.00 0.00 0.16 1.65 2.90 1.79 0.16 0.00 0.00 0.00 0.00 0.00 0.00 0.00 0.00 0.00 0.00 0.04 0.24 0.60 0.62 0.96 0.67 0.48 0.90 0.56 0.55 0.75 0.18 0.12 0.01 0.00 0.00 0.00 0.00 0.00 0.00 0.00 0.00 0.00 0.00 0.00 0.00 0.00 0.04 0.14 0.27 0.18 0.14 0.27 0.48 0.56 0.48 0.49 0.64 0.74 0.61 0.64 0.72 0.61 0.61 0.69 0.78 0.69 0.73 0.56

The mean density of states of polymorph F1 at 900 K, per eV and atom, every 0.2 eV from -8 eV, with each ordering's valence top or Fermi level at 0:
0.00 0.00 0.00 0.00 0.00 0.00 0.00 0.00 0.00 0.00 0.00 0.00 0.00 0.16 1.65 2.90 1.79 0.16 0.00 0.00 0.00 0.00 0.00 0.00 0.00 0.00 0.00 0.00 0.04 0.24 0.60 0.62 0.96 0.67 0.48 0.90 0.56 0.55 0.75 0.18 0.12 0.01 0.00 0.00 0.00 0.00 0.00 0.00 0.00 0.00 0.00 0.00 0.00 0.00 0.00 0.04 0.14 0.27 0.18 0.14 0.27 0.48 0.56 0.48 0.49 0.64 0.74 0.61 0.64 0.72 0.61 0.61 0.69 0.78 0.69 0.73 0.56

The mean density of states of polymorph F2 at 300 K, per eV and atom, every 0.2 eV from -8 eV, with each ordering's valence top or Fermi level at 0:
0.00 0.00 0.00 0.00 0.00 0.00 0.00 0.00 0.00 0.00 0.00 0.10 0.62 1.14 1.14 1.62 1.43 0.58 0.02 0.00 0.00 0.00 0.00 0.00 0.00 0.00 0.01 0.05 0.20 0.28 0.41 0.62 0.81 0.71 0.68 0.77 0.59 0.60 0.53 0.28 0.10 0.01 0.00 0.00 0.00 0.00 0.00 0.00 0.00 0.00 0.00 0.01 0.00 0.01 0.05 0.15 0.05 0.15 0.27 0.25 0.29 0.35 0.50 0.54 0.62 0.61 0.62 0.71 0.68 0.64 0.75 0.76 0.69 0.64

The mean density of states of polymorph F2 at 900 K, per eV and atom, every 0.2 eV from -8 eV, with each ordering's valence top or Fermi level at 0:
0.00 0.00 0.00 0.00 0.00 0.00 0.00 0.00 0.02 0.08 0.17 0.35 0.77 1.13 1.19 1.35 1.12 0.47 0.02 0.00 0.00 0.00 0.00 0.00 0.00 0.00 0.02 0.07 0.24 0.36 0.50 0.66 0.74 0.68 0.72 0.76 0.61 0.57 0.47 0.20 0.07 0.01 0.00 0.00 0.00 0.00 0.00 0.00 0.00 0.00 0.00 0.01 0.01 0.01 0.04 0.13 0.10 0.18 0.28 0.30 0.33 0.42 0.52 0.56 0.61 0.62 0.65 0.71 0.67 0.65 0.72 0.72

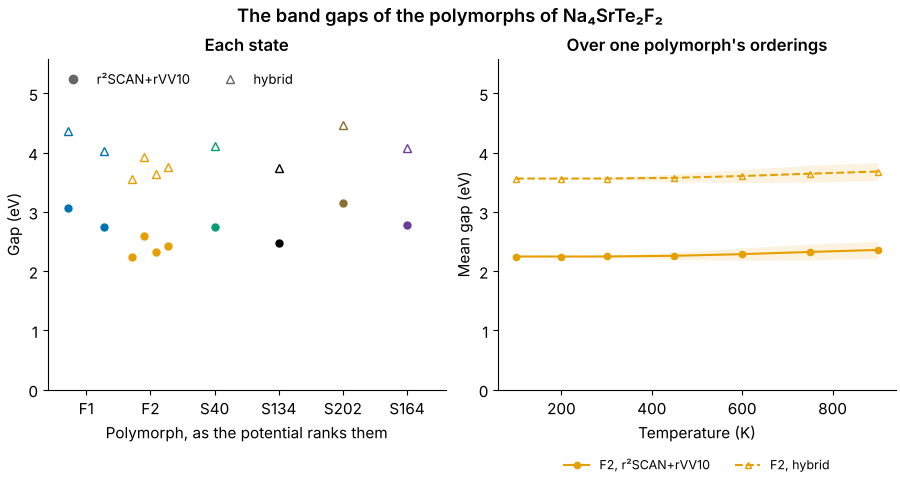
Left, the gaps of each polymorph's states that have DFT, with the hybrid's as triangles; in r²SCAN+rVV10 F1 has 2.74 to 3.07 eV, counting the cell that began quasirandom. Right, each polymorph with shared sites averaged over its own static orderings alone, with their spread shaded. In r²SCAN+rVV10 F2 has 2.25 eV at 300 K and 2.36 at 900 K.

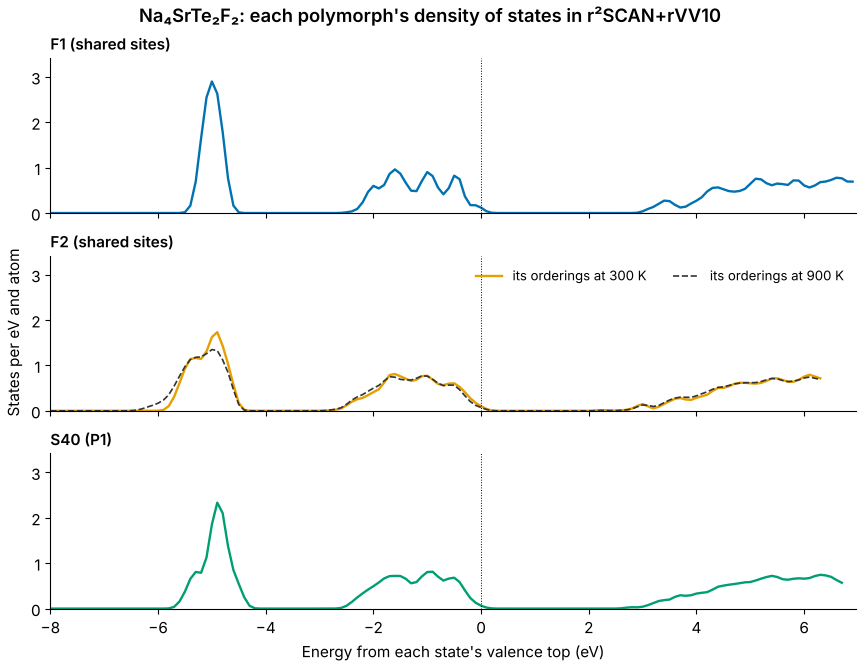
The density of states of F1, F2 and S40, the lowest 3 polymorphs in the potential at 300 K that have DFT. F2 is averaged over its own static orderings, as weighted at 300 and 900 K. Each state's valence top is put at 0, and each is smeared by 0.1 eV.
